# Carrier masses: Ca3Sc2P4O16, polymorph F1

The bands are VASP's, in r²SCAN, with a Hubbard U where the polymorph has one.

The nominal charges in Ca3Sc2P4O16 are Ca +2, Sc +3, P +5 and O -2.

## Carrier masses of Ca3Sc2P4O16 (F1)

The values are those of state F1-1, which stands for the polymorph.

### The bands

The cell, in Å, is the one relaxed in r²SCAN+rVV10, with 50 atoms. Tensors below are in its Cartesian frame, directions in square brackets are the nearest short multiples of its vectors, within 8°, and k-points are fractions of its reciprocal vectors.

```
    4.9196     0.0070    -0.0099
    0.4541     8.5807     0.0110
    0.1210     1.0700    14.9505
```

The density was found in r²SCAN without spin–orbit coupling, in VASP, with plane waves to 500 eV on a 5×3×2 mesh. rVV10, which serves the forces, is left out.

VASP printed these iterations, with the energy, its change and the residuals:

```
       N       E                     dE             d eps       ncg     rms          rms(c)
DAV:   1    -0.548533957662E+03   -0.54853E+03   -0.11954E+01 11512   0.172E+01    0.423E+00
DAV:   2    -0.548337950847E+03    0.19601E+00   -0.11295E+00 12144   0.751E+00    0.255E+00
DAV:   3    -0.548325118327E+03    0.12833E-01   -0.31632E-01 12608   0.222E+00    0.189E+00
DAV:   4    -0.548329935374E+03   -0.48170E-02   -0.77961E-02 12480   0.142E+00    0.799E-01
DAV:   5    -0.548323682231E+03    0.62531E-02   -0.16165E-02 12048   0.705E-01    0.281E-01
DAV:   6    -0.548323934441E+03   -0.25221E-03   -0.78155E-03 12112   0.410E-01    0.120E-01
DAV:   7    -0.548324072109E+03   -0.13767E-03   -0.32915E-04  6672   0.119E-01    0.905E-02
DAV:   8    -0.548323996482E+03    0.75627E-04   -0.15849E-04  5576   0.962E-02    0.442E-02
DAV:   9    -0.548323957699E+03    0.38783E-04   -0.13525E-04  5568   0.101E-01    0.101E-02
DAV:  10    -0.548323954165E+03    0.35347E-05   -0.11301E-04  5568   0.942E-02    0.518E-03
DAV:  11    -0.548323956141E+03   -0.19758E-05   -0.82191E-05  5568   0.771E-02
   1 F= -.54832396E+03 E0= -.54832396E+03  d E =-.210055E-37
```

Transport needs the bands' slopes within a few kT of each edge, which a uniform mesh smooths over where a valley is narrow. So the levels were found on an 8×6×4 mesh. No band bends sharply enough near an edge to need a finer spacing there. The mesh has 100 distinct k-points. 24 valence and 12 conduction bands come within 1.2 eV of the edges, and BoltzTraP2 fitted each by a Fourier series that reaches 110 Å in real space. The density, the levels and the fit took 5420 s on 16 CPUs (AMD EPYC).

These are the levels in eV that VASP returned at those k-points, beginning with the nearest to either edge. V1 is the highest valence level and C1 the lowest conduction level.

| k | V3 | V2 | V1 | C1 | C2 | C3 |
| --- | --- | --- | --- | --- | --- | --- |
| (0.5, 0.5, 0.5) | 2.8670 | 2.9713 | 2.9881 | 8.0285 | 8.1766 | 8.3069 |
| (0.5, 0, 0) | 2.8224 | 2.9845 | 3.0202 | 8.0325 | 8.1690 | 8.3124 |
| (0.5, 0.5, 0.25) | 2.8608 | 2.9699 | 2.9927 | 8.0288 | 8.1768 | 8.3068 |
| (0.5, 0.5, 0) | 2.8546 | 2.9691 | 2.9965 | 8.0290 | 8.1769 | 8.3068 |
| (0.5, 0, 0.25) | 2.8256 | 2.9839 | 3.0197 | 8.0325 | 8.1685 | 8.3129 |
| (0.5, 0, 0.5) | 2.8288 | 2.9832 | 3.0194 | 8.0327 | 8.1681 | 8.3131 |
| (0.5, 0.333, 0.5) | 2.8565 | 2.9751 | 2.9978 | 8.0295 | 8.1745 | 8.3085 |
| (0.5, 0.333, 0.25) | 2.8509 | 2.9767 | 2.9999 | 8.0297 | 8.1748 | 8.3080 |
| (0.5, 0.333, −0.25) | 2.8506 | 2.9750 | 2.9999 | 8.0297 | 8.1747 | 8.3087 |
| (0.5, 0.333, 0) | 2.8449 | 2.9764 | 3.0019 | 8.0299 | 8.1749 | 8.3082 |
| (0, 0.5, 0.5) | 2.8529 | 2.9576 | 3.0179 | 8.0813 | 8.2525 | 8.3898 |
| (0.5, 0.167, 0.25) | 2.8332 | 2.9831 | 3.0135 | 8.0316 | 8.1707 | 8.3109 |
| (0.5, 0.167, 0.5) | 2.8381 | 2.9808 | 3.0131 | 8.0316 | 8.1702 | 8.3115 |
| (0.5, 0.167, −0.25) | 2.8342 | 2.9809 | 3.0139 | 8.0316 | 8.1705 | 8.3117 |
| (0, 0.5, 0.25) | 2.8478 | 2.9569 | 3.0171 | 8.0811 | 8.2524 | 8.3899 |
| (0.5, 0.167, 0) | 2.8292 | 2.9831 | 3.0142 | 8.0317 | 8.1710 | 8.3110 |
| (0, 0.5, 0) | 2.8435 | 2.9564 | 3.0165 | 8.0811 | 8.2524 | 8.3900 |
| (0.375, −0.167, 0) | 2.8273 | 2.9842 | 3.0157 | 8.0515 | 8.1800 | 8.3277 |
| (0.375, −0.167, 0.25) | 2.8306 | 2.9827 | 3.0155 | 8.0516 | 8.1793 | 8.3293 |
| (0.375, −0.167, 0.5) | 2.8372 | 2.9814 | 3.0151 | 8.0517 | 8.1792 | 8.3289 |
| (0.375, −0.167, −0.25) | 2.8343 | 2.9830 | 3.0151 | 8.0515 | 8.1798 | 8.3273 |
| (0, 0, 0.5) | 2.9204 | 2.9645 | 3.0135 | 8.0989 | 8.2551 | 8.3558 |
| (0.375, 0, 0.5) | 2.8331 | 2.9838 | 3.0125 | 8.0508 | 8.1740 | 8.3270 |
| (0.375, 0, 0) | 2.8239 | 2.9864 | 3.0124 | 8.0503 | 8.1749 | 8.3258 |
| (0.375, 0, 0.25) | 2.8273 | 2.9867 | 3.0124 | 8.0507 | 8.1742 | 8.3267 |
| (0.375, 0, −0.25) | 2.8302 | 2.9835 | 3.0124 | 8.0504 | 8.1747 | 8.3258 |
| (0, 0, 0.25) | 2.9301 | 2.9663 | 3.0107 | 8.0989 | 8.2544 | 8.3556 |
| (0, 0.333, 0.5) | 2.8750 | 2.9629 | 3.0107 | 8.0853 | 8.2530 | 8.3785 |
| (0, 0.333, −0.25) | 2.8797 | 2.9626 | 3.0104 | 8.0852 | 8.2532 | 8.3783 |
| (0, 0.333, 0.25) | 2.8676 | 2.9622 | 3.0099 | 8.0853 | 8.2523 | 8.3792 |
| (0, 0.333, 0) | 2.8745 | 2.9618 | 3.0095 | 8.0852 | 8.2526 | 8.3787 |
| (0.125, 0.5, 0.5) | 2.8407 | 2.9657 | 3.0095 | 8.0820 | 8.2362 | 8.3784 |
| (0.125, 0.5, 0.25) | 2.8343 | 2.9674 | 3.0087 | 8.0820 | 8.2356 | 8.3777 |
| (0.125, −0.333, 0.5) | 2.8691 | 2.9590 | 3.0087 | 8.0886 | 8.2377 | 8.3791 |
| (0.125, 0.5, −0.25) | 2.8378 | 2.9639 | 3.0084 | 8.0819 | 8.2368 | 8.3787 |
| (0, 0, 0) | 2.9377 | 2.9677 | 3.0077 | 8.0989 | 8.2536 | 8.3556 |
| (0.125, 0.5, 0) | 2.8302 | 2.9658 | 3.0075 | 8.0819 | 8.2361 | 8.3781 |
| (0.125, 0, 0.25) | 2.9056 | 2.9584 | 3.0073 | 8.0955 | 8.2399 | 8.3547 |
| (0.125, −0.333, 0.25) | 2.8705 | 2.9622 | 3.0072 | 8.0888 | 8.2379 | 8.3791 |
| (0.125, −0.333, −0.25) | 2.8680 | 2.9589 | 3.0072 | 8.0887 | 8.2380 | 8.3803 |
| (0.375, −0.333, 0) | 2.8355 | 2.9798 | 3.0069 | 8.0505 | 8.1817 | 8.3265 |
| (0.375, −0.333, −0.25) | 2.8431 | 2.9781 | 3.0066 | 8.0505 | 8.1818 | 8.3259 |
| (0, 0.167, 0.5) | 2.9116 | 2.9682 | 3.0065 | 8.0942 | 8.2543 | 8.3631 |
| (0.25, −0.167, 0.25) | 2.8527 | 2.9759 | 3.0065 | 8.0834 | 8.2050 | 8.3570 |
| (0.125, 0, 0.5) | 2.8981 | 2.9598 | 3.0063 | 8.0957 | 8.2404 | 8.3553 |
| (0.25, −0.167, 0.5) | 2.8562 | 2.9744 | 3.0061 | 8.0835 | 8.2050 | 8.3566 |
| (0.25, −0.333, 0.5) | 2.8433 | 2.9696 | 3.0060 | 8.0813 | 8.2028 | 8.3590 |
| (0.25, −0.333, −0.25) | 2.8403 | 2.9711 | 3.0056 | 8.0812 | 8.2034 | 8.3583 |
| (0.125, −0.333, 0) | 2.8692 | 2.9622 | 3.0055 | 8.0887 | 8.2381 | 8.3807 |
| (0.125, 0.167, 0.25) | 2.8908 | 2.9625 | 3.0052 | 8.0884 | 8.2375 | 8.3571 |
| (0.25, −0.167, 0) | 2.8549 | 2.9782 | 3.0049 | 8.0832 | 8.2053 | 8.3557 |
| (0.375, −0.333, 0.25) | 2.8400 | 2.9790 | 3.0048 | 8.0504 | 8.1812 | 8.3278 |
| (0, 0.167, 0.25) | 2.9108 | 2.9689 | 3.0045 | 8.0941 | 8.2533 | 8.3632 |
| (0, 0.167, −0.25) | 2.9205 | 2.9692 | 3.0044 | 8.0940 | 8.2542 | 8.3627 |
| (0.25, −0.167, −0.25) | 2.8576 | 2.9768 | 3.0044 | 8.0832 | 8.2053 | 8.3553 |
| (0.375, −0.333, 0.5) | 2.8474 | 2.9770 | 3.0044 | 8.0503 | 8.1812 | 8.3270 |
| (0.25, −0.333, 0.25) | 2.8400 | 2.9744 | 3.0041 | 8.0813 | 8.2027 | 8.3599 |
| (0.125, 0.167, 0.5) | 2.8888 | 2.9640 | 3.0036 | 8.0884 | 8.2385 | 8.3573 |
| (0.25, −0.333, 0) | 2.8375 | 2.9760 | 3.0036 | 8.0812 | 8.2033 | 8.3590 |
| (0.25, 0, 0.25) | 2.8559 | 2.9763 | 3.0030 | 8.0810 | 8.2019 | 8.3496 |
| (0.125, 0.333, 0.25) | 2.8576 | 2.9718 | 3.0029 | 8.0818 | 8.2353 | 8.3670 |
| (0, 0.167, 0) | 2.9209 | 2.9696 | 3.0025 | 8.0942 | 8.2532 | 8.3633 |
| (0.125, 0, 0) | 2.9106 | 2.9638 | 3.0024 | 8.0953 | 8.2393 | 8.3545 |
| (0.125, −0.167, 0.25) | 2.9062 | 2.9647 | 3.0021 | 8.0954 | 8.2401 | 8.3644 |
| (0.125, −0.167, 0.5) | 2.9031 | 2.9649 | 3.0021 | 8.0955 | 8.2400 | 8.3648 |
| (0.125, 0.167, 0) | 2.8981 | 2.9630 | 3.0019 | 8.0881 | 8.2370 | 8.3571 |
| (0.125, 0.333, 0) | 2.8607 | 2.9699 | 3.0017 | 8.0815 | 8.2355 | 8.3669 |
| (0.125, 0.333, 0.5) | 2.8604 | 2.9728 | 3.0017 | 8.0819 | 8.2368 | 8.3673 |
| (0.375, 0.333, 0) | 2.8467 | 2.9767 | 2.9930 | 8.0471 | 8.1732 | 8.3212 |
| (0.375, 0.333, 0.25) | 2.8532 | 2.9798 | 2.9880 | 8.0471 | 8.1729 | 8.3215 |
| (0.375, 0.333, 0.5) | 2.8582 | 2.9759 | 2.9882 | 8.0472 | 8.1729 | 8.3214 |
| (0.375, 0.333, −0.25) | 2.8518 | 2.9738 | 2.9924 | 8.0472 | 8.1735 | 8.3212 |
| (0.25, 0, 0.5) | 2.8595 | 2.9756 | 3.0010 | 8.0812 | 8.2018 | 8.3500 |
| (0.125, 0, −0.25) | 2.9049 | 2.9658 | 3.0009 | 8.0955 | 8.2396 | 8.3551 |
| (0.25, 0.167, 0.25) | 2.8669 | 2.9660 | 3.0009 | 8.0761 | 8.1968 | 8.3457 |
| (0.25, 0.5, −0.25) | 2.8389 | 2.9686 | 3.0008 | 8.0765 | 8.1988 | 8.3542 |
| (0.375, 0.5, 0.25) | 2.8523 | 2.9776 | 2.9895 | 8.0480 | 8.1778 | 8.3236 |
| (0.375, 0.5, 0.5) | 2.8581 | 2.9740 | 2.9903 | 8.0480 | 8.1781 | 8.3233 |
| (0.125, 0.333, −0.25) | 2.8634 | 2.9708 | 3.0007 | 8.0817 | 8.2367 | 8.3671 |
| (0.375, 0.167, 0) | 2.8322 | 2.9870 | 2.9985 | 8.0482 | 8.1715 | 8.3224 |
| (0.375, 0.5, 0) | 2.8466 | 2.9727 | 2.9971 | 8.0482 | 8.1784 | 8.3233 |
| (0.375, 0.167, −0.25) | 2.8377 | 2.9825 | 2.9989 | 8.0483 | 8.1715 | 8.3226 |
| (0.375, 0.5, −0.25) | 2.8526 | 2.9701 | 2.9971 | 8.0483 | 8.1784 | 8.3229 |
| (0.375, 0.167, 0.25) | 2.8374 | 2.9864 | 2.9987 | 8.0484 | 8.1711 | 8.3228 |
| (0.375, 0.167, 0.5) | 2.8429 | 2.9819 | 2.9992 | 8.0486 | 8.1710 | 8.3231 |
| (0.125, 0.167, −0.25) | 2.8959 | 2.9652 | 3.0000 | 8.0883 | 8.2381 | 8.3572 |
| (0.25, 0.5, 0.5) | 2.8427 | 2.9706 | 2.9994 | 8.0765 | 8.1982 | 8.3543 |
| (0.25, 0, 0) | 2.8526 | 2.9803 | 2.9986 | 8.0805 | 8.2019 | 8.3483 |
| (0.25, 0.5, 0) | 2.8351 | 2.9738 | 2.9986 | 8.0764 | 8.1984 | 8.3545 |
| (0.25, 0.167, 0.5) | 2.8686 | 2.9653 | 2.9985 | 8.0765 | 8.1972 | 8.3464 |
| (0.125, −0.167, 0) | 2.9055 | 2.9692 | 2.9984 | 8.0955 | 8.2396 | 8.3646 |
| (0.125, −0.167, −0.25) | 2.9024 | 2.9693 | 2.9982 | 8.0954 | 8.2395 | 8.3650 |
| (0.25, 0.333, 0.25) | 2.8568 | 2.9677 | 2.9973 | 8.0738 | 8.1950 | 8.3480 |
| (0.25, 0.333, 0) | 2.8531 | 2.9667 | 2.9972 | 8.0735 | 8.1953 | 8.3479 |
| (0.25, 0.167, 0) | 2.8628 | 2.9693 | 2.9970 | 8.0756 | 8.1970 | 8.3449 |
| (0.25, 0.5, 0.25) | 2.8391 | 2.9761 | 2.9967 | 8.0764 | 8.1977 | 8.3545 |
| (0.25, 0.333, 0.5) | 2.8589 | 2.9655 | 2.9966 | 8.0741 | 8.1957 | 8.3484 |
| (0.25, 0.333, −0.25) | 2.8554 | 2.9644 | 2.9965 | 8.0737 | 8.1960 | 8.3483 |
| (0.25, 0, −0.25) | 2.8569 | 2.9799 | 2.9963 | 8.0807 | 8.2020 | 8.3489 |
| (0.25, 0.167, −0.25) | 2.8645 | 2.9689 | 2.9943 | 8.0759 | 8.1972 | 8.3458 |

BoltzTraP2 returned 3.0202 eV for the valence band's top and 8.0285 eV for the conduction band's bottom. Their difference is a gap of 5.008 eV, against 5.023 eV in the run that relaxed the cell, which had rVV10 and other settings. A semilocal gap is too narrow, and a hybrid functional widens it by mixing in exact exchange. In separate runs in our DFT code, the dielectric-dependent hybrid of r²SCAN made this state's gap 3.648 eV wider than r²SCAN did, so for transport the two sides were moved that much further apart. That matters only for carriers that heat excites across it, and leaves the masses as they are.

A series can swing between its points, so 40 further k-points beside the edges were calculated and kept out of the fit:

| k | V1 calculated | V1 fitted | C1 calculated | C1 fitted |
| --- | --- | --- | --- | --- |
| (0.004, 0.488, 0.239) | 3.0170 | 3.0170 | 8.0812 | 8.0811 |
| (−0.02, 0.491, 0.278) | 3.0168 | 3.0169 | 8.0812 | 8.0812 |
| (−0.012, −0.468, 0.179) | 3.0164 | 3.0163 | 8.0811 | 8.0811 |
| (−0.051, −0.441, 0.307) | 3.0139 | 3.0133 | 8.0811 | 8.0811 |
| (0.004, 0.488, 0.489) | 3.0178 | 3.0178 | 8.0813 | 8.0813 |
| (−0.02, 0.491, −0.472) | 3.0176 | 3.0176 | 8.0813 | 8.0814 |
| (−0.012, −0.468, 0.429) | 3.0173 | 3.0172 | 8.0812 | 8.0813 |
| (−0.051, −0.441, −0.443) | 3.0145 | 3.0139 | 8.0813 | 8.0812 |
| (−0.496, −0.012, −0.011) | 3.0201 | 3.0201 | 8.0325 | 8.0325 |
| (0.48, −0.009, 0.028) | 3.0201 | 3.0201 | 8.0330 | 8.0330 |
| (0.488, 0.032, −0.071) | 3.0197 | 3.0196 | 8.0326 | 8.0326 |
| (0.449, 0.059, 0.057) | 3.0166 | 3.0159 | 8.0355 | 8.0355 |
| (−0.496, −0.012, 0.239) | 3.0197 | 3.0197 | 8.0326 | 8.0325 |
| (0.48, −0.009, 0.278) | 3.0195 | 3.0195 | 8.0332 | 8.0331 |
| (0.488, 0.032, 0.179) | 3.0193 | 3.0192 | 8.0327 | 8.0326 |
| (0.449, 0.059, 0.307) | 3.0160 | 3.0154 | 8.0356 | 8.0357 |
| (−0.496, −0.012, 0.489) | 3.0193 | 3.0193 | 8.0327 | 8.0327 |
| (0.48, −0.009, −0.472) | 3.0193 | 3.0193 | 8.0332 | 8.0332 |
| (0.488, 0.032, 0.429) | 3.0189 | 3.0188 | 8.0328 | 8.0328 |
| (0.449, 0.059, −0.443) | 3.0161 | 3.0157 | 8.0356 | 8.0357 |
| (−0.496, 0.322, −0.011) | 3.0030 | 3.0030 | 8.0301 | 8.0301 |
| (0.48, 0.325, 0.028) | 3.0006 | 3.0005 | 8.0302 | 8.0303 |
| (0.488, 0.365, −0.071) | 2.9989 | 2.9990 | 8.0297 | 8.0297 |
| (0.449, 0.392, 0.057) | 2.9950 | 2.9949 | 8.0324 | 8.0326 |
| (−0.496, 0.322, 0.239) | 3.0013 | 3.0014 | 8.0299 | 8.0299 |
| (0.48, 0.325, 0.278) | 2.9981 | 2.9979 | 8.0300 | 8.0301 |
| (0.488, 0.365, 0.179) | 2.9975 | 2.9974 | 8.0295 | 8.0296 |
| (0.449, 0.392, 0.307) | 2.9897 | 2.9898 | 8.0322 | 8.0324 |
| (−0.496, 0.322, 0.489) | 2.9993 | 2.9993 | 8.0296 | 8.0297 |
| (0.48, 0.325, −0.472) | 2.9969 | 2.9967 | 8.0299 | 8.0300 |
| (0.488, 0.365, 0.429) | 2.9940 | 2.9940 | 8.0292 | 8.0293 |
| (0.449, 0.392, −0.443) | 2.9897 | 2.9900 | 8.0321 | 8.0323 |
| (−0.496, 0.488, 0.239) | 2.9932 | 2.9932 | 8.0288 | 8.0288 |
| (0.48, 0.491, 0.278) | 2.9912 | 2.9911 | 8.0292 | 8.0293 |
| (0.488, −0.468, 0.179) | 2.9945 | 2.9945 | 8.0291 | 8.0292 |
| (0.449, −0.441, 0.307) | 2.9926 | 2.9926 | 8.0326 | 8.0327 |
| (−0.496, 0.488, 0.489) | 2.9882 | 2.9882 | 8.0285 | 8.0285 |
| (0.48, 0.491, −0.472) | 2.9883 | 2.9883 | 8.0290 | 8.0291 |
| (0.488, −0.468, 0.429) | 2.9891 | 2.9892 | 8.0287 | 8.0288 |
| (0.449, −0.441, −0.443) | 2.9922 | 2.9925 | 8.0326 | 8.0327 |

Over all the bands, weighted by how near each level is to its edge, the root mean square miss is 0.7 meV. The series doesn't overshoot the calculated edges.

### Valleys and band edges

A valley is a minimum of a band's distance from the gap. Minima with a barrier of under 15 meV between them count as one valley, which is placed at a point of symmetry if it holds one, and its depth is that of its lowest point. These lie within 0.3 eV of their edge. Copies are those that symmetry makes, less any that are joined in that way, and more copies or bands hold more carriers at the same energy.

| Carriers | k | Depth (eV) | Copies | Bands |
| --- | --- | --- | --- | --- |
| holes | (0.5, 0, 0) | 0.000 | 1 | 1 |
| holes | (0.5, 0, 0) | 0.031 | 1 | 1 |
| holes | (0, 0, 0) | 0.083 | 1 | 1 |
| holes | (0, 0, 0.5) | 0.111 | 1 | 1 |
| holes | (0.014, −0.312, −0.333) | 0.203 | 2 | 1 |
| holes | (0, 0.5, 0.5) | 0.262 | 1 | 1 |
| electrons | (0.5, 0.5, 0.5) | 0.000 | 1 | 1 |
| electrons | (0.5, 0, 0.5) | 0.140 | 1 | 1 |
| electrons | (0.5, 0.5, 0) | 0.278 | 1 | 1 |

The highest valence band is 0.03 eV wide among the calculated points, and the lowest conduction band 0.07 eV.

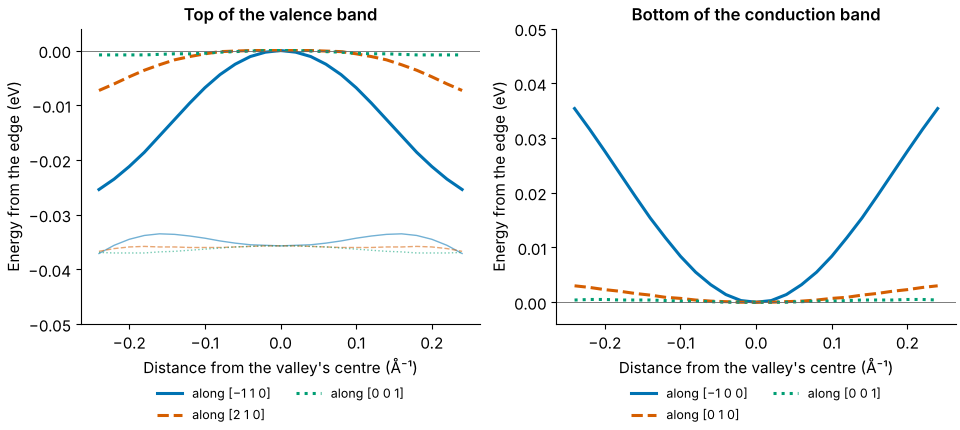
The interpolated bands of Ca3Sc2P4O16 (F1) near each edge, in r²SCAN, along the three principal axes of that side's conductivity. Thick lines are the band at the edge, and thin ones any of the next three that come into view. The two panels have their own scales.

The band at the holes' edge, in eV from that edge, through k = (0.5, 0, 0):

| Distance (Å⁻¹) | Along [−1 1 0] | Along [2 1 0] | Along [0 0 1] |
| --- | --- | --- | --- |
| −0.24 | −0.0254 | −0.0073 | −0.0008 |
| −0.22 | −0.0235 | −0.0061 | −0.0008 |
| −0.20 | −0.0212 | −0.0048 | −0.0008 |
| −0.18 | −0.0186 | −0.0036 | −0.0008 |
| −0.16 | −0.0156 | −0.0026 | −0.0007 |
| −0.14 | −0.0126 | −0.0017 | −0.0006 |
| −0.12 | −0.0096 | −0.0011 | −0.0006 |
| −0.10 | −0.0068 | −0.0006 | −0.0005 |
| −0.08 | −0.0044 | −0.0002 | −0.0003 |
| −0.06 | −0.0025 | −0.0001 | −0.0002 |
| −0.04 | −0.0011 | 0.0000 | −0.0001 |
| −0.02 | −0.0003 | 0.0000 | 0.0000 |
| 0.00 | 0.0000 | 0.0000 | 0.0000 |
| 0.02 | −0.0003 | 0.0000 | 0.0000 |
| 0.04 | −0.0011 | 0.0000 | −0.0001 |
| 0.06 | −0.0025 | −0.0001 | −0.0002 |
| 0.08 | −0.0044 | −0.0002 | −0.0003 |
| 0.10 | −0.0068 | −0.0006 | −0.0005 |
| 0.12 | −0.0096 | −0.0011 | −0.0006 |
| 0.14 | −0.0126 | −0.0017 | −0.0006 |
| 0.16 | −0.0156 | −0.0026 | −0.0007 |
| 0.18 | −0.0186 | −0.0036 | −0.0008 |
| 0.20 | −0.0212 | −0.0048 | −0.0008 |
| 0.22 | −0.0235 | −0.0061 | −0.0008 |
| 0.24 | −0.0254 | −0.0073 | −0.0008 |

Its rise is its mean move away from the gap at ±0.04 Å⁻¹, and a parabola has m/mₑ = 3.81 eV Å² × k² over that rise. These masses are the fitted series' at this one point, and the next section's average over all the warm carriers.

| Along | Rise (meV) | Mass (mₑ) |
| --- | --- | --- |
| [−1 1 0] | 1.10 | 5.5 |
| [2 1 0] | 0.00 | flat |
| [0 0 1] | 0.10 | flat |

The band at the electrons' edge, in eV from that edge, through k = (0.5, 0.5, 0.5):

| Distance (Å⁻¹) | Along [−1 0 0] | Along [0 1 0] | Along [0 0 1] |
| --- | --- | --- | --- |
| −0.24 | 0.0354 | 0.0030 | 0.0004 |
| −0.22 | 0.0316 | 0.0027 | 0.0005 |
| −0.20 | 0.0276 | 0.0023 | 0.0005 |
| −0.18 | 0.0235 | 0.0020 | 0.0004 |
| −0.16 | 0.0194 | 0.0016 | 0.0004 |
| −0.14 | 0.0154 | 0.0013 | 0.0004 |
| −0.12 | 0.0118 | 0.0009 | 0.0003 |
| −0.10 | 0.0084 | 0.0007 | 0.0002 |
| −0.08 | 0.0055 | 0.0004 | 0.0002 |
| −0.06 | 0.0032 | 0.0002 | 0.0001 |
| −0.04 | 0.0014 | 0.0001 | 0.0000 |
| −0.02 | 0.0003 | 0.0000 | 0.0000 |
| 0.00 | 0.0000 | 0.0000 | 0.0000 |
| 0.02 | 0.0003 | 0.0000 | 0.0000 |
| 0.04 | 0.0014 | 0.0001 | 0.0000 |
| 0.06 | 0.0032 | 0.0002 | 0.0001 |
| 0.08 | 0.0055 | 0.0004 | 0.0002 |
| 0.10 | 0.0084 | 0.0007 | 0.0002 |
| 0.12 | 0.0118 | 0.0009 | 0.0003 |
| 0.14 | 0.0154 | 0.0013 | 0.0004 |
| 0.16 | 0.0194 | 0.0016 | 0.0004 |
| 0.18 | 0.0235 | 0.0020 | 0.0004 |
| 0.20 | 0.0276 | 0.0023 | 0.0005 |
| 0.22 | 0.0316 | 0.0027 | 0.0005 |
| 0.24 | 0.0354 | 0.0030 | 0.0004 |

Its rises and masses are found in the same way.

| Along | Rise (meV) | Mass (mₑ) |
| --- | --- | --- |
| [−1 0 0] | 1.40 | 4.4 |
| [0 1 0] | 0.10 | flat |
| [0 0 1] | 0.00 | flat |

### Effective masses

The mass that counts for conduction averages over every valley and band that the carriers occupy. With one time τ between collisions, σ = ne²τ/m, so the calculated σ/τ and n give the tensor 1/m without any knowledge of τ.

For holes at 300 K, BoltzTraP2 returned these densities and conductivities, with σ/τ in 10¹⁶ S/(m s):

| Fermi level into the band (eV) | Holes per cm³ | xx | xy | xz | yy | yz | zz |
| --- | --- | --- | --- | --- | --- | --- | --- |
| −0.310 | 1.41×10¹⁶ | 0.0005 | −0.0003 | 0.0000 | 0.0007 | 0.0000 | 0.0001 |
| −0.290 | 3.07×10¹⁶ | 0.0011 | −0.0006 | 0.0000 | 0.0015 | 0.0000 | 0.0002 |
| −0.270 | 6.65×10¹⁶ | 0.0023 | −0.0012 | 0.0000 | 0.0033 | 0.0001 | 0.0005 |
| −0.250 | 1.44×10¹⁷ | 0.0050 | −0.0027 | 0.0000 | 0.0072 | 0.0002 | 0.0010 |
| −0.230 | 3.12×10¹⁷ | 0.0109 | −0.0059 | −0.0001 | 0.0157 | 0.0004 | 0.0023 |
| −0.210 | 6.77×10¹⁷ | 0.0237 | −0.0127 | −0.0002 | 0.0340 | 0.0009 | 0.0049 |
| −0.190 | 1.47×10¹⁸ | 0.0513 | −0.0276 | −0.0005 | 0.0738 | 0.0019 | 0.0106 |
| −0.170 | 3.18×10¹⁸ | 0.1112 | −0.0597 | −0.0011 | 0.1598 | 0.0042 | 0.0229 |
| −0.150 | 6.88×10¹⁸ | 0.2406 | −0.1291 | −0.0023 | 0.3457 | 0.0090 | 0.0496 |
| −0.130 | 1.49×10¹⁹ | 0.5199 | −0.2788 | −0.0049 | 0.7468 | 0.0196 | 0.1072 |
| −0.110 | 3.22×10¹⁹ | 1.1192 | −0.5993 | −0.0107 | 1.6067 | 0.0422 | 0.2311 |
| −0.090 | 6.92×10¹⁹ | 2.3907 | −1.2758 | −0.0231 | 3.4266 | 0.0904 | 0.4948 |

Between those rows, the 1.0×10¹⁷ holes per cm³ of a net doping of 10¹⁷ have this σ/τ, in the same unit:

```
    0.003499    -0.001879    -0.000033
   -0.001879     0.005030     0.000132
   -0.000033     0.000132     0.000721
```

Dividing by ne²/mₑ = 0.2818, also in that unit, gives 1/m in 1/mₑ:

```
    0.01242    -0.00667    -0.00012
   -0.00667     0.01785     0.00047
   -0.00012     0.00047     0.00256
```

Its principal masses are over 30 along [−1 1 0], over 30 along [2 1 0] and over 30 along [0 0 1]. The conductivity mass of grains side by side is their harmonic mean, 91.4 mₑ, which says only that the band is flat and its carriers are localised. The Fermi level lies 0.259 eV from the edge, inside the gap, where one parabolic band of free electrons would hold 1.10×10¹⁵ per cm³. The density-of-states mass is therefore (1.00×10¹⁷/1.10×10¹⁵)^(2/3) = 20.2 mₑ.

With four different tenths of the k-points left out of the fit, though never the two at the edges, the conductivity mass is 91.97, 93.63, 92.69 and 92.30. Its largest change, 2.2 mₑ, is taken as the error from the sampling.

For electrons at 300 K, BoltzTraP2 returned these densities and conductivities, with σ/τ in 10¹⁶ S/(m s):

| Fermi level into the band (eV) | Electrons per cm³ | xx | xy | xz | yy | yz | zz |
| --- | --- | --- | --- | --- | --- | --- | --- |
| −0.290 | 1.29×10¹⁶ | 0.0032 | 0.0000 | 0.0000 | 0.0001 | 0.0000 | 0.0000 |
| −0.270 | 2.79×10¹⁶ | 0.0069 | 0.0001 | 0.0000 | 0.0002 | 0.0000 | 0.0000 |
| −0.250 | 6.04×10¹⁶ | 0.0149 | 0.0001 | 0.0000 | 0.0005 | 0.0000 | 0.0000 |
| −0.230 | 1.31×10¹⁷ | 0.0323 | 0.0003 | −0.0001 | 0.0010 | 0.0000 | 0.0000 |
| −0.210 | 2.84×10¹⁷ | 0.0701 | 0.0005 | −0.0001 | 0.0021 | 0.0000 | 0.0000 |
| −0.190 | 6.15×10¹⁷ | 0.1519 | 0.0012 | −0.0003 | 0.0046 | 0.0000 | 0.0000 |
| −0.170 | 1.33×10¹⁸ | 0.3289 | 0.0026 | −0.0007 | 0.0100 | 0.0000 | 0.0001 |
| −0.150 | 2.89×10¹⁸ | 0.7119 | 0.0056 | −0.0015 | 0.0216 | 0.0000 | 0.0002 |
| −0.130 | 6.25×10¹⁸ | 1.5381 | 0.0122 | −0.0031 | 0.0467 | 0.0000 | 0.0003 |
| −0.110 | 1.35×10¹⁹ | 3.3104 | 0.0264 | −0.0067 | 0.1009 | 0.0001 | 0.0007 |
| −0.090 | 2.90×10¹⁹ | 7.0672 | 0.0573 | −0.0144 | 0.2171 | 0.0001 | 0.0016 |
| −0.070 | 6.17×10¹⁹ | 14.8300 | 0.1250 | −0.0302 | 0.4632 | 0.0003 | 0.0033 |

Between those rows, the 1.0×10¹⁷ electrons per cm³ of a net doping of 10¹⁷ have this σ/τ, in the same unit:

```
    0.024678     0.000194    -0.000050
    0.000194     0.000747     0.000001
   -0.000050     0.000001     0.000005
```

Dividing by ne²/mₑ = 0.2818, also in that unit, gives 1/m in 1/mₑ:

```
    0.08757     0.00069    -0.00018
    0.00069     0.00265     0.00000
   -0.00018     0.00000     0.00002
```

Its principal masses are 11 along [1 0 0], over 30 along [0 1 0] and over 30 along [0 0 1]. The conductivity mass of grains side by side is their harmonic mean, 33.2 mₑ, which says only that the band is flat and its carriers are localised. The Fermi level lies 0.237 eV from the edge, inside the gap, where one parabolic band of free electrons would hold 2.62×10¹⁵ per cm³. The density-of-states mass is therefore (1.00×10¹⁷/2.62×10¹⁵)^(2/3) = 11.3 mₑ.

With four different tenths of the k-points left out of the fit, though never the two at the edges, the conductivity mass is 33.25, 33.24, 33.24 and 33.27. Its largest change, 0.025 mₑ, is taken as the error from the sampling. BoltzTraP2's four fits and sums, for both carriers, took 20 s on 4 CPUs (AMD EPYC).

Hotter carriers reach further from the edge, where a band is no longer a parabola and other valleys begin:

| Carriers | T (K) | Lightest | Middle | Heaviest | Conductivity mass | Density-of-states mass |
| --- | --- | --- | --- | --- | --- | --- |
| holes | 300 | over 30 | over 30 | over 30 | over 30 | 20.2 |
| holes | 600 | over 30 | over 30 | over 30 | over 30 | 14.3 |
| holes | 900 | over 30 | over 30 | over 30 | over 30 | 11.5 |
| electrons | 300 | 11.4 | over 30 | over 30 | over 30 | 11.3 |
| electrons | 600 | 23.4 | over 30 | over 30 | over 30 | 8.35 |
| electrons | 900 | over 30 | over 30 | over 30 | over 30 | 6.98 |

### Polarons

A carrier in a polar crystal polarises the ions round it, and drags that cloud along. The coupling comes from the gap between the electronic permittivity ε∞ and the static one ε₀, which were calculated with the infrared response:

```
    2.887    -0.008    -0.011
   -0.008     2.901     0.001
   -0.011     0.001     2.939
```

```
    9.811     0.161    -0.020
    0.161     8.835    -0.111
   -0.020    -0.111     8.995
```

For long waves along x, y and z the longitudinal modes are the zeros of ε(ω), and each contributes a part of 1/ε∞ − 1/ε₀, here divided by three for the mean over the directions. The strongest are:

| Wave along | Energy (meV) | Frequency (THz) | Part of 1/ε∞ − 1/ε₀ |
| --- | --- | --- | --- |
| x | 51.5 | 12.45 | 0.0130 |
| z | 146.3 | 35.36 | 0.0103 |
| x | 145.1 | 35.09 | 0.0097 |
| z | 53.1 | 12.84 | 0.0095 |
| y | 140.7 | 34.03 | 0.0072 |
| y | 143.7 | 34.75 | 0.0070 |
| x | 144.9 | 35.03 | 0.0065 |
| z | 144.0 | 34.82 | 0.0054 |
| y | 52.1 | 12.59 | 0.0052 |
| y | 142.5 | 34.46 | 0.0045 |
| x | 52.9 | 12.80 | 0.0040 |
| z | 49.3 | 11.92 | 0.0040 |
| z | 54.9 | 13.28 | 0.0037 |
| z | 59.8 | 14.45 | 0.0036 |
| z | 46.4 | 11.23 | 0.0033 |
| x | 6.8 | 1.64 | 0.0033 |
| y | 59.7 | 14.44 | 0.0032 |
| z | 78.9 | 19.07 | 0.0032 |
| x | 47.0 | 11.36 | 0.0030 |
| x | 51.4 | 12.43 | 0.0030 |
| z | 134.1 | 32.42 | 0.0027 |
| x | 57.9 | 14.01 | 0.0027 |
| y | 52.9 | 12.79 | 0.0026 |
| y | 57.7 | 13.96 | 0.0025 |
| y | 78.3 | 18.93 | 0.0023 |
| y | 138.8 | 33.57 | 0.0022 |
| y | 44.1 | 10.67 | 0.0022 |
| y | 55.1 | 13.32 | 0.0020 |
| x | 141.2 | 34.14 | 0.0020 |
| y | 145.2 | 35.10 | 0.0020 |

All of them add up to 0.2350. They are replaced by the one phonon that a slow carrier would absorb as often, which is 52.2 meV at 300 K.

The holes and the electrons have a mass over 30, so they are localised already, and the models of a polaron and a hydrogen-like dopant don't apply to them.

### The undoped crystal

A band holds carriers as N = 2(m kT/2πħ²)^(3/2) levels at its edge would, with m the density-of-states mass above. Heat then excites nᵢ = √(N_c N_v) exp(−E_g/2kT) of each kind. The gap is 5.008 + 3.648 = 8.656 eV, with the correction from the dielectric-dependent hybrid of r²SCAN, and is kept at its value for atoms at rest. Hybrids differ in how much exact exchange they mix in, and so in the gap. In the calculation of this polymorph's optics, HSE06 widens it by 6.510 − 5.023 = 1.487 eV. That would multiply nᵢ at 300 K by exp((3.648 − 1.487) eV/2kT), which is about 1.4×10¹⁸, and shows how uncertain nᵢ is.

| T (K) | N_c (per cm³) | N_v (per cm³) | E_g/2kT | nᵢ (per cm³) | Fermi level above the valence top (eV) |
| --- | --- | --- | --- | --- | --- |
| 300 | 9.58×10²⁰ | 2.28×10²¹ | 167.42 | 2.88×10⁻⁵² | 4.339 |
| 600 | 1.71×10²¹ | 3.86×10²¹ | 83.71 | 1.13×10⁻¹⁵ | 4.349 |
| 900 | 2.40×10²¹ | 5.09×10²¹ | 55.81 | 0.00203 | 4.357 |

### Limits

A mass's error bar is its largest change when a tenth of the k-points is left out of the fit. That covers the sampling alone, and not the functional or the model. No Boltzmann mobility is given for holes. The holes' conductivity mass is over 3 electron masses, so they would go only about an atomic spacing between collisions, and band transport doesn't describe them. No Boltzmann mobility is given for electrons. The electrons' conductivity mass is over 3 electron masses, so they would go only about an atomic spacing between collisions, and band transport doesn't describe them. Whether the crystal can be doped is a question for its defects.
